# The melt: density, structure, diffusion, conductivity and viscosity: BeCr2Pt2F12, polymorph S10

The nominal charges in BeCr2Pt2F12 are Be +2, Cr +3, Pt +2 and F -1.

Classical molecular dynamics of the melt in a learned interatomic potential, with diffusion from mean squared displacements and viscosity from the Green–Kubo relation. A melt has no memory of a polymorph, so this holds for the composition. The box holds 306 atoms for 82 ps, so the melt cannot part into two liquids or lose a gas as a real one might, and diffusion in so small a box is somewhat too slow. The nuclei are classical, and the potential has no explicit electrons.

A box of 306 atoms was melted at 2320 K and drawn out into a cube. Copies were run at 1.05, 1.2 and 1.35 times 1690 K, from which a slab of polymorph S10 showed signs of melting beside its melt in the runs on the crystal. The melting point may lie well below that. Each settled for 12 ps and was measured for 20 ps at zero pressure, and then ran for 50 ps at its mean volume with a weak thermostat. The time step was 2 fs.

A run is left out if it swelled to over 2.5 times the volume of the crystal at rest, as when something boils off, or if its volume drifted steadily by over 6% from the first three tenths of the measured stretch to the last three. So is any run hotter than one that swelled.

| T (K) | Volume over the crystal's | Drift (%) | Kept |
| --- | --- | --- | --- |
| 1770 | 1.50 ± 0.03 | 3.1 | yes |
| 2030 | 1.76 ± 0.14 | 19.1 | no |
| 2280 | 2.93 ± 0.63 | 71.3 | no |

At 1770 K the volume still changed by over 3%, so the values there are rough.

## Density and heat capacity

The enthalpy is measured from the crystal at rest, whose volume is 11.89 Å³ per atom. Errors are from five blocks, and are doubled, since a melt's blocks are correlated. The density is 1.66054 × 43.009/V, where 43.009 is the mean atomic mass.

| T set (K) | T found (K) | Enthalpy (meV/atom) | V (Å³/atom) | Density (g/cm³) |
| --- | --- | --- | --- | --- |
| 1770 | 1763 | 677.1 ± 6.5 | 17.82 ± 0.36 | 4.007 ± 0.080 |

A melt that is still settling, or boiling, shows a drift. These are successive tenths of each measured stretch, as the enthalpy and V.

| Tenth | 1770 K |
| --- | --- |
| 1 | 688.1, 17.59 |
| 2 | 657.2, 17.37 |
| 3 | 663.6, 17.48 |
| 4 | 673.8, 17.64 |
| 5 | 684.2, 17.96 |
| 6 | 688.2, 18.30 |
| 7 | 693.5, 17.86 |
| 8 | 672.2, 17.32 |
| 9 | 673.6, 18.28 |
| 10 | 676.1, 18.45 |

## Structure

g(r) is the density of one element's atoms at a distance r from another's, over their mean density. It was gathered in steps of 0.05 Å, and is printed in steps of 0.1 Å from the first that isn't empty.

At 1770 K:

| r (Å) | Be–Be | Be–F | Be–Cr | Be–Pt | F–F | F–Cr | F–Pt | Cr–Cr | Cr–Pt | Pt–Pt |
| --- | --- | --- | --- | --- | --- | --- | --- | --- | --- | --- |
| 1.25 | 0 | 0.16 | 0 | 0 | 0 | 0 | 0 | 0 | 0 | 0 |
| 1.35 | 0 | 2.65 | 0 | 0 | 0 | 0 | 0 | 0 | 0 | 0 |
| 1.45 | 0 | 7.77 | 0 | 0 | 0 | 0 | 0 | 0 | 0 | 0 |
| 1.55 | 0 | 9.03 | 0 | 0 | 0 | 0.11 | 0 | 0 | 0 | 0 |
| 1.65 | 0 | 5.48 | 0 | 0 | 0 | 1.34 | 0.01 | 0 | 0 | 0 |
| 1.75 | 0 | 2.57 | 0 | 0 | 0 | 4.79 | 0.45 | 0 | 0 | 0 |
| 1.85 | 0 | 1.20 | 0 | 0 | 0 | 7.78 | 2.66 | 0 | 0 | 0 |
| 1.95 | 0.05 | 0.59 | 0 | 0 | 0.01 | 7.07 | 4.58 | 0 | 0 | 0 |
| 2.05 | 0.31 | 0.34 | 0 | 0 | 0.06 | 4.30 | 3.84 | 0 | 0 | 0 |
| 2.15 | 0.24 | 0.19 | 0 | 0 | 0.24 | 2.19 | 2.25 | 0 | 0 | 0 |
| 2.25 | 0.38 | 0.15 | 0.02 | 0 | 0.62 | 1.01 | 1.09 | 0 | 0 | 0.24 |
| 2.35 | 0.38 | 0.17 | 0.08 | 0.04 | 1.23 | 0.49 | 0.65 | 0 | 0 | 2.46 |
| 2.45 | 0.68 | 0.18 | 0.19 | 0.03 | 1.80 | 0.32 | 0.45 | 0.01 | 0.01 | 5.36 |
| 2.55 | 1.61 | 0.20 | 0.39 | 0.07 | 2.18 | 0.20 | 0.35 | 0.06 | 0.04 | 6.43 |
| 2.65 | 1.95 | 0.24 | 0.64 | 0.18 | 2.27 | 0.16 | 0.34 | 0.13 | 0.03 | 4.82 |
| 2.75 | 2.32 | 0.33 | 0.83 | 0.28 | 2.10 | 0.16 | 0.37 | 0.36 | 0.10 | 2.79 |
| 2.85 | 3.93 | 0.48 | 0.82 | 0.45 | 1.84 | 0.16 | 0.45 | 0.63 | 0.17 | 1.67 |
| 2.95 | 4.11 | 0.49 | 1.45 | 0.52 | 1.57 | 0.21 | 0.52 | 0.90 | 0.37 | 1.23 |
| 3.05 | 2.93 | 0.67 | 1.82 | 0.77 | 1.28 | 0.27 | 0.60 | 1.17 | 0.58 | 1.26 |
| 3.15 | 2.14 | 0.77 | 2.44 | 1.14 | 1.09 | 0.34 | 0.70 | 1.19 | 0.66 | 1.30 |
| 3.25 | 1.40 | 0.91 | 3.25 | 1.06 | 0.91 | 0.44 | 0.76 | 1.12 | 0.87 | 1.29 |
| 3.35 | 0.82 | 1.00 | 3.01 | 1.33 | 0.78 | 0.57 | 0.80 | 1.29 | 1.09 | 1.51 |
| 3.45 | 0.58 | 1.10 | 2.65 | 1.20 | 0.71 | 0.68 | 0.83 | 1.57 | 1.22 | 1.56 |
| 3.55 | 0.41 | 1.23 | 1.68 | 0.94 | 0.71 | 0.78 | 0.87 | 2.25 | 1.44 | 1.68 |
| 3.65 | 0.51 | 1.32 | 1.13 | 0.76 | 0.80 | 0.94 | 0.87 | 2.35 | 1.64 | 1.57 |
| 3.75 | 0.88 | 1.36 | 0.74 | 0.57 | 0.88 | 0.98 | 0.92 | 2.34 | 1.59 | 1.57 |
| 3.85 | 0.68 | 1.41 | 0.52 | 0.54 | 0.94 | 1.11 | 0.95 | 1.80 | 1.38 | 1.48 |
| 3.95 | 0.91 | 1.45 | 0.45 | 0.55 | 0.92 | 1.15 | 0.97 | 1.27 | 1.20 | 1.31 |
| 4.05 | 0.95 | 1.43 | 0.50 | 0.53 | 0.89 | 1.21 | 0.97 | 0.76 | 0.93 | 1.12 |
| 4.15 | 0.95 | 1.38 | 0.51 | 0.55 | 0.81 | 1.28 | 1.01 | 0.46 | 0.68 | 0.93 |
| 4.25 | 1.00 | 1.20 | 0.68 | 0.63 | 0.82 | 1.34 | 1.09 | 0.42 | 0.68 | 0.89 |
| 4.35 | 1.08 | 1.13 | 0.69 | 0.71 | 0.84 | 1.34 | 1.16 | 0.39 | 0.59 | 0.85 |
| 4.45 | 1.33 | 1.04 | 0.79 | 0.67 | 0.87 | 1.36 | 1.20 | 0.49 | 0.64 | 0.89 |
| 4.55 | 1.36 | 0.94 | 0.93 | 0.69 | 0.92 | 1.26 | 1.19 | 0.50 | 0.68 | 0.90 |
| 4.65 | 1.39 | 0.86 | 1.02 | 0.78 | 0.98 | 1.15 | 1.12 | 0.63 | 0.72 | 0.85 |
| 4.75 | 1.23 | 0.89 | 1.11 | 0.82 | 1.03 | 1.08 | 1.08 | 0.67 | 0.75 | 0.94 |
| 4.85 | 1.48 | 0.88 | 1.17 | 0.87 | 1.06 | 1.00 | 1.04 | 0.72 | 0.79 | 0.96 |
| 4.95 | 1.15 | 0.91 | 1.24 | 0.89 | 1.08 | 0.89 | 0.97 | 0.89 | 0.86 | 0.97 |
| 5.05 | 1.35 | 0.93 | 1.22 | 0.89 | 1.10 | 0.88 | 0.95 | 1.05 | 0.86 | 0.97 |
| 5.15 | 1.37 | 0.97 | 1.25 | 0.86 | 1.12 | 0.85 | 0.94 | 0.98 | 0.97 | 1.05 |
| 5.25 | 1.23 | 0.98 | 1.19 | 0.98 | 1.10 | 0.85 | 0.96 | 1.06 | 1.01 | 0.96 |
| 5.35 | 1.13 | 0.96 | 1.29 | 0.96 | 1.08 | 0.88 | 0.95 | 1.04 | 0.99 | 1.04 |
| 5.45 | 1.17 | 0.98 | 1.29 | 0.97 | 1.06 | 0.91 | 0.95 | 1.19 | 1.05 | 1.06 |
| 5.55 | 1.32 | 0.99 | 1.16 | 0.96 | 1.03 | 0.93 | 0.98 | 1.12 | 1.07 | 1.01 |
| 5.65 | 1.14 | 0.95 | 1.27 | 0.99 | 1.03 | 0.94 | 1.01 | 1.10 | 1.09 | 1.00 |
| 5.75 | 1.02 | 1.02 | 1.22 | 0.97 | 0.98 | 0.93 | 0.93 | 1.09 | 1.17 | 1.11 |
| 5.85 | 0.93 | 0.99 | 1.12 | 0.94 | 0.97 | 0.95 | 0.96 | 1.11 | 1.10 | 1.02 |
| 5.95 | 0.85 | 1.05 | 1.09 | 0.99 | 0.97 | 0.96 | 0.98 | 1.05 | 1.14 | 0.99 |

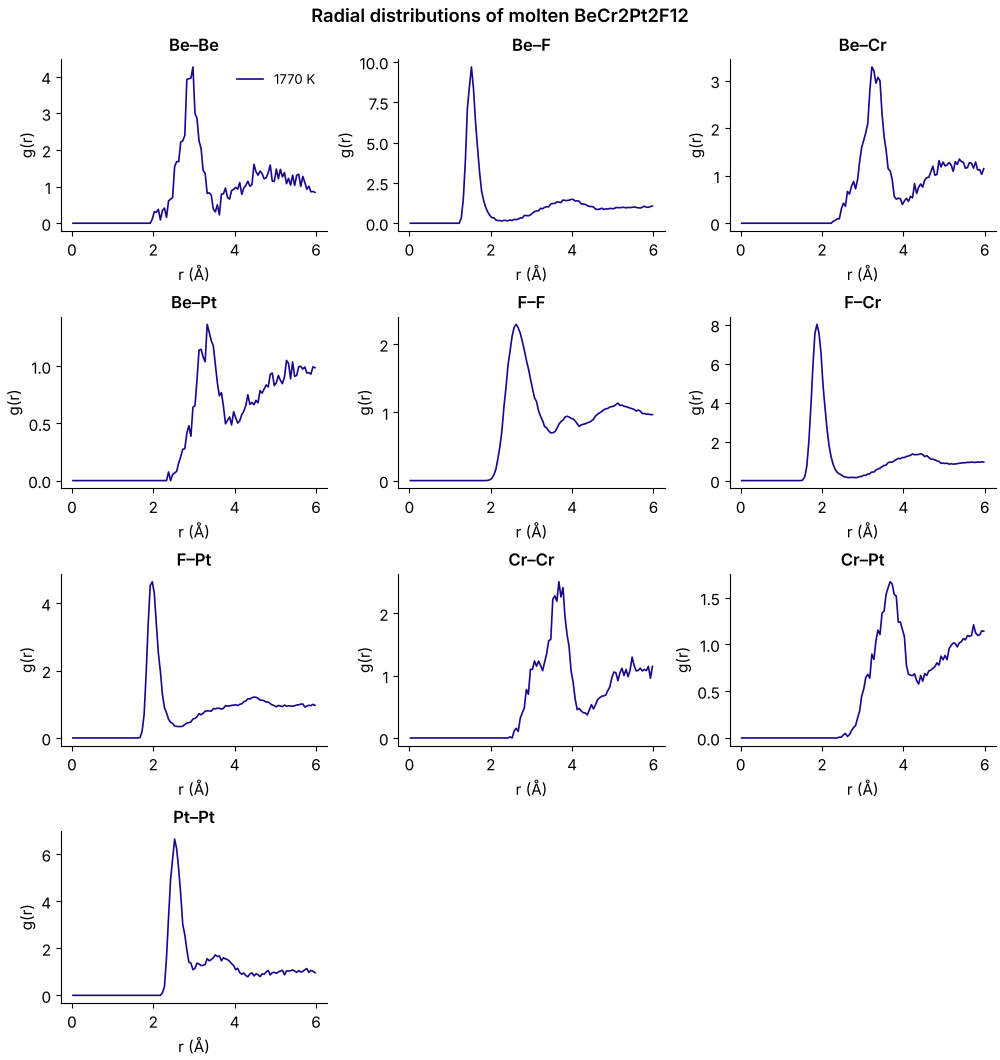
The radial distribution of each pair of elements in molten BeCr2Pt2F12, at 1770 K.

The number of neighbours is the integral of 4πr²ρ g(r) out to the minimum after the first peak, on the finer steps. A peak under 0.8 doesn't count, and a pair is left out unless g(r), smoothed, then falls to under 1 and under 0.6 of the peak within the range gathered.

| T (K) | Pair | Peak (Å) | Height | Minimum (Å) | Of the second round the first | Of the first round the second |
| --- | --- | --- | --- | --- | --- | --- |
| 1770 | Be–Be | 2.98 | 4.3 | 3.55 | 0.84 | 0.84 |
| 1770 | Be–F | 1.53 | 9.7 | 2.30 | 3.75 | 0.31 |
| 1770 | Be–Cr | 3.23 | 3.3 | 4.00 | 1.96 | 0.98 |
| 1770 | Be–Pt | 3.33 | 1.4 | 3.90 | 0.91 | 0.45 |
| 1770 | F–F | 2.62 | 2.3 | 3.55 | 7.50 | 7.50 |
| 1770 | F–Cr | 1.88 | 8.0 | 2.80 | 0.94 | 5.66 |
| 1770 | F–Pt | 1.98 | 4.6 | 2.65 | 0.58 | 3.47 |
| 1770 | Cr–Cr | 3.68 | 2.5 | 4.35 | 2.12 | 2.12 |
| 1770 | Cr–Pt | 3.68 | 1.7 | 4.40 | 1.71 | 1.71 |
| 1770 | Pt–Pt | 2.53 | 6.6 | 4.35 | 3.37 | 3.37 |

## Diffusion

The mean squared displacement of Be, in Å²:

| Time (ps) | 1770 K |
| --- | --- |
| 0.1 | 0.44 |
| 0.2 | 0.78 |
| 0.3 | 1.05 |
| 0.4 | 1.30 |
| 0.7 | 1.92 |
| 1.2 | 2.80 |
| 1.9 | 3.95 |
| 3.1 | 5.89 |
| 5.0 | 8.78 |
| 7.5 | 12.11 |
| 10.0 | 15.73 |
| 12.5 | 19.36 |
| 15.0 | 22.43 |
| 17.5 | 25.37 |
| 20.0 | 28.79 |

The mean squared displacement of F, in Å²:

| Time (ps) | 1770 K |
| --- | --- |
| 0.1 | 0.63 |
| 0.2 | 1.10 |
| 0.3 | 1.50 |
| 0.4 | 1.86 |
| 0.7 | 2.76 |
| 1.2 | 3.97 |
| 1.9 | 5.53 |
| 3.1 | 7.99 |
| 5.0 | 11.88 |
| 7.5 | 16.94 |
| 10.0 | 21.80 |
| 12.5 | 26.32 |
| 15.0 | 30.89 |
| 17.5 | 35.89 |
| 20.0 | 40.42 |

The mean squared displacement of Cr, in Å²:

| Time (ps) | 1770 K |
| --- | --- |
| 0.1 | 0.26 |
| 0.2 | 0.52 |
| 0.3 | 0.75 |
| 0.4 | 0.95 |
| 0.7 | 1.46 |
| 1.2 | 2.13 |
| 1.9 | 3.01 |
| 3.1 | 4.29 |
| 5.0 | 6.32 |
| 7.5 | 8.88 |
| 10.0 | 11.42 |
| 12.5 | 13.64 |
| 15.0 | 16.26 |
| 17.5 | 18.90 |
| 20.0 | 21.06 |

The mean squared displacement of Pt, in Å²:

| Time (ps) | 1770 K |
| --- | --- |
| 0.1 | 0.15 |
| 0.2 | 0.41 |
| 0.3 | 0.67 |
| 0.4 | 0.91 |
| 0.7 | 1.49 |
| 1.2 | 2.22 |
| 1.9 | 3.12 |
| 3.1 | 4.61 |
| 5.0 | 6.88 |
| 7.5 | 9.65 |
| 10.0 | 12.27 |
| 12.5 | 14.81 |
| 15.0 | 17.02 |
| 17.5 | 19.76 |
| 20.0 | 22.09 |

D is a sixth of the slope between a tenth and four tenths of the run, with an error from resampling the atoms. The table has it in 10⁻⁵ cm²/s, which is a tenth of an Å²/ps.

| Element | 1770 K |
| --- | --- |
| Be | 2.22 ± 0.37 |
| F | 3.16 ± 0.15 |
| Cr | 1.64 ± 0.16 |
| Pt | 1.68 ± 0.17 |

## Ionic conductivity

If the ions moved independently with their nominal charges, σ would be Σ N q² D / (V kT), which is 16.02 S/cm when q is in e, D in Å²/ps, V in Å³ and kT in eV. At 1770 K that is 16.02 × (18 × 2² × 0.2220 + 216 × 1² × 0.3158 + 36 × 3² × 0.1644 + 36 × 2² × 0.1680)/(5454 × 0.1525) = 3.11 S/cm. Ions that are bound in a complex move together and carry less. So the second value uses the growth of the squared total dipole, Σ q r, between 1 and 3 ps, in the place of 6 t Σ N q² D. Its error is from five blocks.

| T (K) | Independent (S/cm) | Dipole's growth over 6 t V (e²/Å ps) | Together (S/cm) |
| --- | --- | --- | --- |
| 1770 | 3.11 ± 0.14 | 1.57e-2 ± 5.22e-3 | 1.65 ± 0.55 |

## Viscosity

The viscosity is V/kT times the integral of a shear stress's correlation with itself. Five independent shear stresses were followed, each in two halves of the run, and the error is the standard error of those ten. The table has the integral in mPa s against its upper limit.

| Limit (ps) | 1770 K |
| --- | --- |
| 0.2 | 1.44 ± 0.07 |
| 0.4 | 1.83 ± 0.14 |
| 0.6 | 2.12 ± 0.20 |
| 0.8 | 2.33 ± 0.26 |
| 1.0 | 2.47 ± 0.30 |
| 1.2 | 2.61 ± 0.34 |
| 1.4 | 2.76 ± 0.39 |
| 1.6 | 2.81 ± 0.45 |
| 1.8 | 2.82 ± 0.47 |
| 2.0 | 2.86 ± 0.48 |
| 2.2 | 2.92 ± 0.50 |
| 2.4 | 2.83 ± 0.52 |
| 2.6 | 2.76 ± 0.55 |
| 2.8 | 2.75 ± 0.59 |
| 3.0 | 2.68 ± 0.64 |
| 3.2 | 2.65 ± 0.68 |
| 3.4 | 2.74 ± 0.71 |
| 3.6 | 2.76 ± 0.72 |
| 3.8 | 2.86 ± 0.76 |
| 4.0 | 2.96 ± 0.79 |

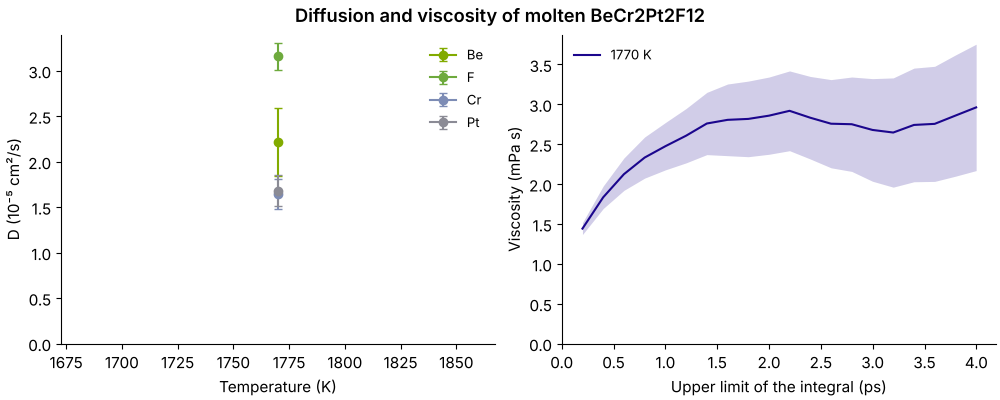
Each element's diffusion coefficient in molten BeCr2Pt2F12 at the one temperature that was kept (left), and the Green–Kubo integral of its shear stress with its standard error (right). Its noise grows with the limit, so a viscosity is read from the first stretch that rises by under 15%, if there is one, and leaves out any later drift.

Noise grows with the limit, so the value taken is the mean over the first stretch, from 0.6, 1, 1.4 or 2 ps to twice that, in which the integral rises by under 15%. Half that stretch's change is added to its error in quadrature. Failing such a stretch the last is used, and gives only a lower limit if the rise is larger than the error. At 1770 K it is 2.81 ± 0.49 mPa s, from 1.4 to 2.8 ps.

In the runs of the melt the potential warned, for 11% of the configurations, that its answers are less reliable.
